# The vibrations of Cs2SrRhCl7

The nominal charges in Cs2SrRhCl7 are Cs +1, Sr +2, Rh +3 and Cl -1. These are the harmonic vibrations of its low states, in a learned interatomic potential.

## S1, at 0.0 meV/atom

Harmonic phonons, in a supercell of 44 atoms: the mean frequency is 4.53 THz and the highest 10.28 THz.
At Γ, in THz: 0.00 0.00 0.00 0.53 0.86 0.94 0.97 1.19 1.21 1.38 1.41 1.58 1.69 1.72 1.88 1.93 2.03 2.10 2.18 2.22 2.28 2.29 2.30 2.36 2.38 3.06 3.10 3.15 3.17 3.38 3.42 3.50 3.96 4.36 4.55 4.57 4.63 4.67 4.89 4.92 5.17 5.23 5.58 5.62 5.71 5.71 5.99 5.99 6.01 6.14 6.23 6.42 6.53 7.20 8.57 8.57 8.89 8.91 9.42 9.46 9.83 9.86 10.13 10.16 10.20 10.28
At the few wave vectors tested for instability, no mode lies below 0.3i THz.
The zero-point energy is 28.1 meV/atom. The vibrational free energy is -42.7 meV/atom at 300 K and -390.1 at 900 K, with entropies of 4.83 and 8.05 k per atom.

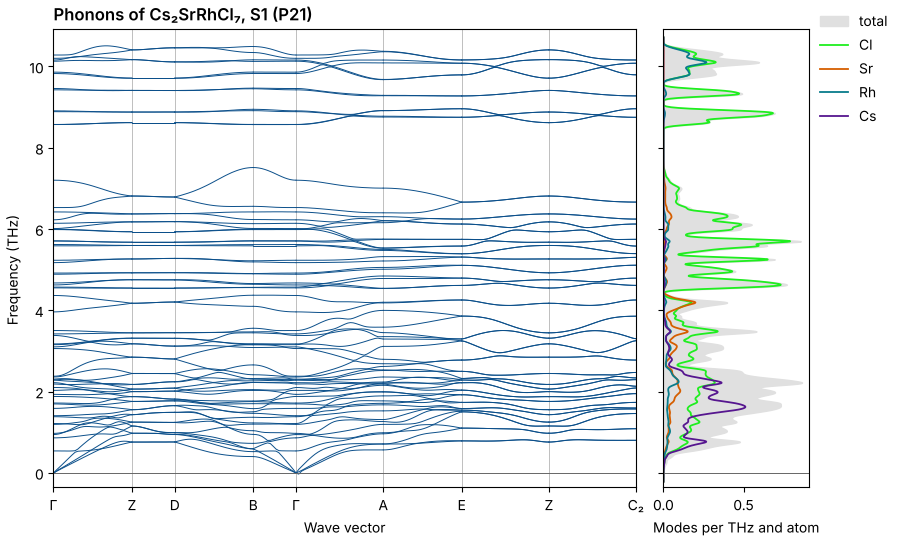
The phonon dispersion of S1, the lowest state, and its density of states by element, from finite displacements in a supercell of 704 atoms in the learned potential, with no splitting of longitudinal and transverse optical modes at Γ. No branch is imaginary by more than 0.1i THz. The top tenth of the frequency range, which ends near 10.5 THz, is 54% Cl and 45% Rh by kinetic energy, and the lowest 15% of the modes are 47% Cs and 38% Cl.

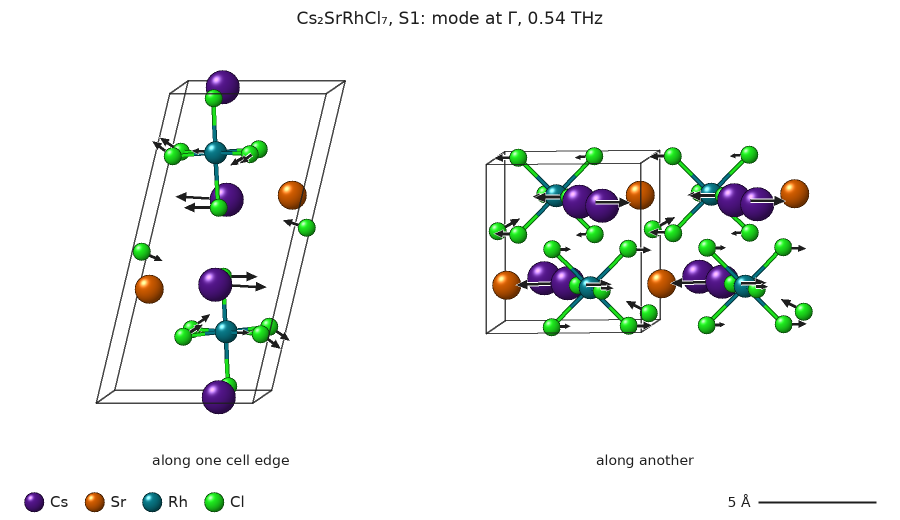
The lowest optical mode at Γ, in S1: 0.54 THz (18 cm⁻¹). By kinetic energy it is 65% Cs and 28% Cl. The arrows give the atoms' displacements, much enlarged and seen along two edges of the cell. Those under 15% of the largest are left out.

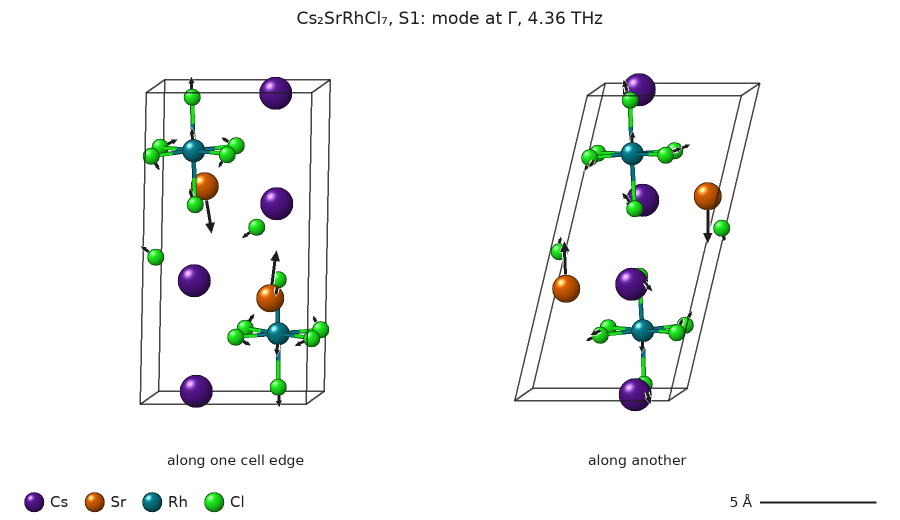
The mode at Γ in which Sr carries most of the motion, in S1: 4.36 THz (146 cm⁻¹). By kinetic energy it is 68% Sr and 21% Cl. The arrows give the atoms' displacements, much enlarged and seen along two edges of the cell. Those under 15% of the largest are left out.

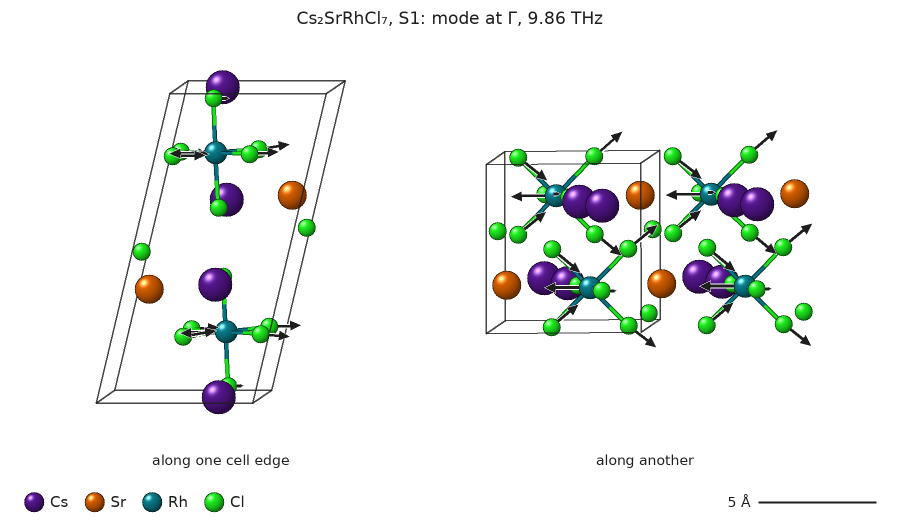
The mode at Γ in which Rh carries most of the motion, in S1: 9.86 THz (329 cm⁻¹). By kinetic energy it is 52% Rh and 48% Cl. The arrows give the atoms' displacements, much enlarged and seen along two edges of the cell. Those under 15% of the largest are left out.

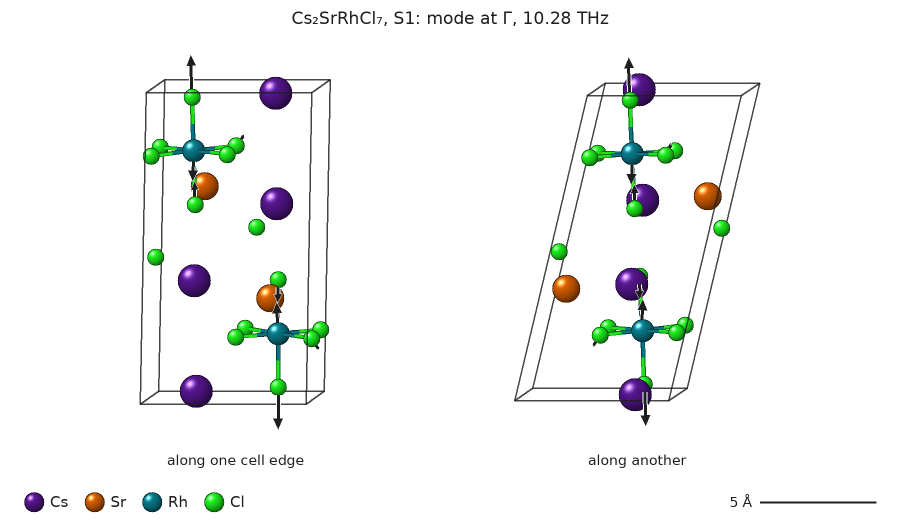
The highest mode at Γ, in S1: 10.28 THz (343 cm⁻¹). By kinetic energy it is 56% Cl and 43% Rh. The arrows give the atoms' displacements, much enlarged and seen along two edges of the cell. Those under 15% of the largest are left out.

## S5, at +4.2 meV/atom

Harmonic phonons, in a supercell of 88 atoms: the mean frequency is 4.57 THz and the highest 10.58 THz.
At the few wave vectors tested for instability, no mode lies below 0.3i THz.
The zero-point energy is 28.3 meV/atom. The vibrational free energy is -39.9 meV/atom at 300 K and -381.8 at 900 K, with entropies of 4.73 and 7.94 k per atom.

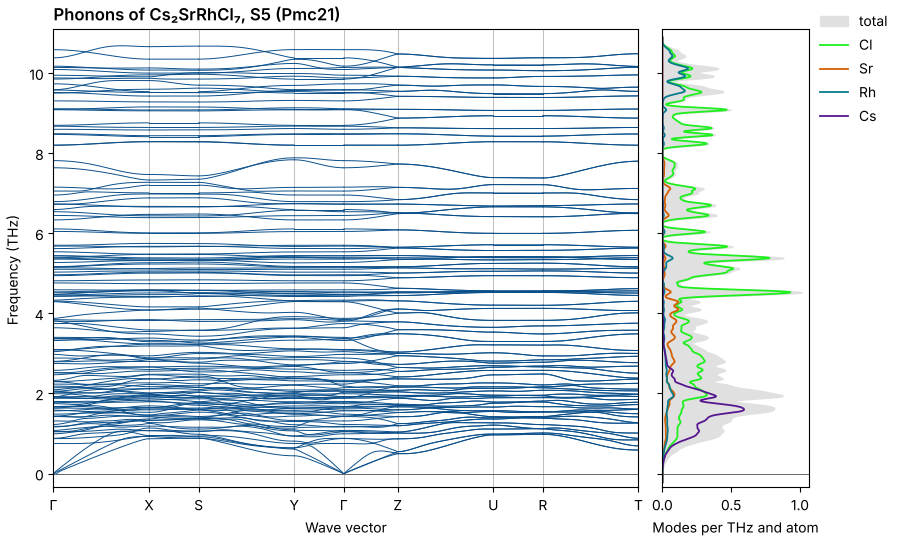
The phonon dispersion of S5, at +4.2 meV/atom, and its density of states by element, from finite displacements in a supercell of 704 atoms in the learned potential, with no splitting of longitudinal and transverse optical modes at Γ. No branch is imaginary. The top tenth of the frequency range, which ends near 10.7 THz, is 55% Cl and 45% Rh by kinetic energy, and the lowest 15% of the modes are 61% Cs and 26% Cl.

## S7, at +7.9 meV/atom

Harmonic phonons, in a supercell of 88 atoms: the mean frequency is 4.62 THz and the highest 10.49 THz.
At the few wave vectors tested for instability, no mode lies below 0.3i THz.
The zero-point energy is 28.6 meV/atom. The vibrational free energy is -37.9 meV/atom at 300 K and -375.6 at 900 K, with entropies of 4.65 and 7.86 k per atom.

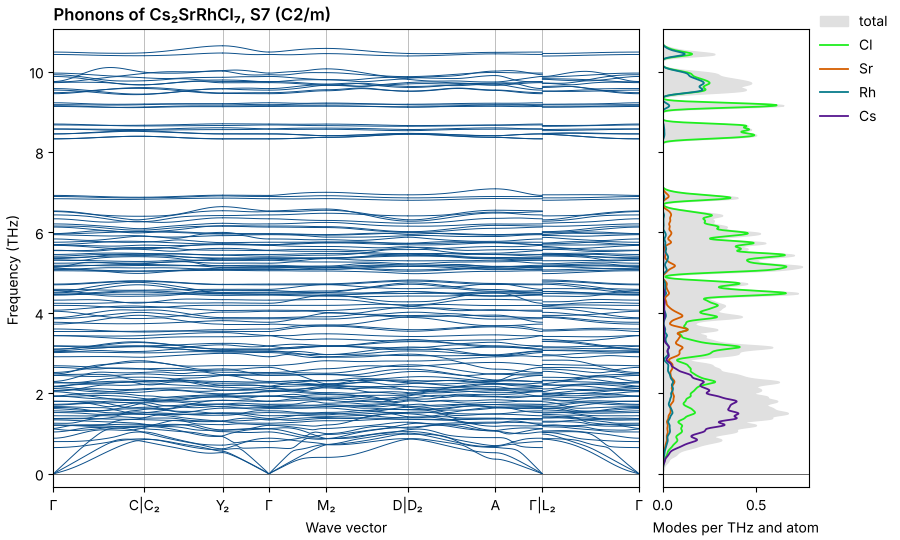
The phonon dispersion of S7, at +7.9 meV/atom, and its density of states by element, from finite displacements in a supercell of 704 atoms in the learned potential, with no splitting of longitudinal and transverse optical modes at Γ. No branch is imaginary. The top tenth of the frequency range, which ends near 10.6 THz, is 54% Cl and 46% Rh by kinetic energy, and the lowest 15% of the modes are 60% Cs and 25% Cl.
